# Ideal strength: NaFeCuO2, polymorph S1

The nominal charges in NaFeCuO2 are Na +1, Fe +2, Cu +1 and O -2.

## Ideal strength of NaFeCuO2, polymorph S1

The ideal strength is the highest stress that a perfect crystal bears before it gives way. A real one fails at its flaws far sooner, but the ideal strength sets the limit, and shows which bonds go first and whether shear or tension is the easier way to fail.

The values are for this polymorph's structure S107.

The settings and the unstrained structure are those of the elastic constants: VASP with plane waves up to 600 eV and r²SCAN+rVV10 with a Hubbard U of 2.7 eV on Fe's d shell (fitted to HSE06's moment), in a cell of 60 atoms with a 10×2×2 k-mesh. In this calculation the cell at rest has no gap, so every cell's levels are filled by linear tetrahedra, whether or not its distortion opens one. There is no spin–orbit coupling. The spins are in the lowest collinear order that was found for this structure. A load is applied in steps, each to the last one's relaxed cell. One strain is imposed, and the other five and the atoms relax until those stresses match the unstrained cell's, to forces under 10 meV/Å, or 20 after eight points. A relaxation starts from a guess in the open learned potential PET-OMat, where that stays near the start. That guess could break a bond too soon, so where the stress falls by over 3% straight after its highest, the step is done again without it. A load ends once its stress has fallen by about 2% from its highest, or after twelve steps or 1,200 core-hours, or at a step that doesn't settle. So only the first peak is found, which may be a slip or a change of structure rather than a fracture. The first pull is across the most widely spaced planes. The shear slides the most widely spaced planes along their shortest repeat, in one sense only. The cell keeps whatever symmetry the load leaves it, so a weaker way of failing that breaks that symmetry, or needs a larger cell, would be missed. The numbers of k-points and of points in the Fourier grids stay as they were, so along a stretch the k-mesh gets finer and the grids coarser.

For each point the listings have VASP's last cycle, its energy in eV and its stress, and then the largest force. The stress is in kbar, in the order xx, yy, zz, xy, yz, zx, and is positive in compression. In the tables it is multiplied by −0.1 and resolved on the load. It is the true stress, and the strain is the engineering one. Normal stresses first have the finite basis's offset taken off, which is 1.569 GPa, with tension positive, times the unstrained volume over the cell's own. The unstrained cell keeps a stress of -0.038 -0.010 0.000 -0.015 0.005 0.006 GPa, with tension positive and in the order xx, yy, zz, yz, xz, xy. Indices are the conventional cell's, and Cartesian directions refer to the frame that has x along a. The unstrained cell's last point was:

```
DAV:  14    -0.550263212402E+03    0.16693E-06   -0.24236E-07 20880   0.564E-03
   1 F= -.55026321E+03 E0= -.55026321E+03  d E =0.000000E+00  mag=    19.8168
  in kB     -15.31452   -15.59523   -15.68946    -0.05726     0.14950    -0.04845
```

### The pull across (0 0 1)

In Cartesian axes the pull is along (0.00, 0.00, 1.00). Each step adds a strain of 4% to the last cell.

Step 1:

```
point 1
DAV:  30    -0.549795911894E+03    0.29634E-05   -0.27347E-06 23340   0.167E-02
   1 F= -.54979591E+03 E0= -.54979591E+03  d E =0.000000E+00  mag=    19.8291
  in kB     -13.28804   -15.33749   -63.20563    -0.02831    -1.50270    -0.05337
  largest force 105.2 meV/Å
point 2
DAV:  14    -0.549814449948E+03    0.73519E-06   -0.25950E-05 43455   0.370E-02
   1 F= -.54981445E+03 E0= -.54981445E+03  d E =0.000000E+00  mag=    19.8111
  in kB     -15.06672   -15.25522   -65.75881    -0.05388    -0.25998     0.02874
  largest force 47.9 meV/Å
point 3
DAV:  14    -0.549815582971E+03   -0.28678E-05   -0.73609E-06 21615   0.193E-02
   1 F= -.54981558E+03 E0= -.54981558E+03  d E =0.000000E+00  mag=    19.8000
  in kB     -15.18045   -15.38566   -65.82606     0.00246     0.05662    -0.06221
  largest force 31.0 meV/Å
point 4
DAV:  13    -0.549816656168E+03   -0.29183E-05   -0.50376E-06 23640   0.243E-02
   1 F= -.54981666E+03 E0= -.54981666E+03  d E =0.000000E+00  mag=    19.7876
  in kB     -15.07888   -15.44445   -66.03156     0.00682     0.20187    -0.04886
  largest force 19.8 meV/Å
point 5
DAV:  12    -0.549817041654E+03   -0.22142E-05   -0.37327E-06 25305   0.203E-02
   1 F= -.54981704E+03 E0= -.54981704E+03  d E =0.000000E+00  mag=    19.7804
  in kB     -14.92461   -15.42933   -65.85179    -0.04600     0.18997    -0.00992
  largest force 16.1 meV/Å
point 6
DAV:  13    -0.549817651981E+03   -0.18049E-05   -0.25468E-06 21105   0.207E-02
   1 F= -.54981765E+03 E0= -.54981765E+03  d E =0.000000E+00  mag=    19.7571
  in kB     -14.91096   -15.26002   -65.99258    -0.13309     0.13757    -0.05141
  largest force 17.7 meV/Å
point 7
DAV:  12    -0.549817494684E+03    0.15108E-05   -0.26312E-06 22245   0.209E-02
   1 F= -.54981749E+03 E0= -.54981749E+03  d E =0.000000E+00  mag=    19.7711
  in kB     -15.08093   -15.43674   -65.87342    -0.03426     0.09861    -0.03502
  largest force 14.6 meV/Å
point 8
DAV:  10    -0.549817689806E+03    0.69206E-06   -0.47174E-06 26295   0.316E-02
   1 F= -.54981769E+03 E0= -.54981769E+03  d E =0.000000E+00  mag=    19.7510
  in kB     -15.28249   -15.27210   -65.85998    -0.10524    -0.05776    -0.10275
  largest force 30.6 meV/Å
point 9
DAV:   9    -0.549817616453E+03    0.87272E-06   -0.91627E-06 34680   0.328E-02
   1 F= -.54981762E+03 E0= -.54981762E+03  d E =0.000000E+00  mag=    19.7637
  in kB     -14.98214   -15.31510   -65.75091    -0.03671     0.06230    -0.02636
  largest force 7.9 meV/Å
```

The last point's cell, positions and forces are:

```
  volume of cell :      714.09
      direct lattice vectors                 reciprocal lattice vectors
     2.974597583 -0.000623616  0.000209663     0.336186249  0.032568802  0.007189698
    -1.475100016 15.165110287  0.278017575     0.000012742  0.065675047  0.014565475
     0.001568392 -3.496639202 15.766181864    -0.000004695 -0.001158533  0.063169957

 POSITION                                       TOTAL-FORCE (eV/Angst)
 -----------------------------------------------------------------------------------
      1.52569     -0.62889      5.01727        -0.001253     -0.000080     -0.000354
      1.53963      8.91450     15.90022         0.000470      0.001559      0.000691
      0.05052     10.19951      0.61608         0.000468     -0.000127     -0.001300
      0.04274      1.68778      4.52334         0.000005      0.000004      0.001343
      0.03959     -0.14772      2.38042        -0.000591      0.000352     -0.001494
      1.53876     11.21401      5.44524         0.000080      0.002223     -0.000885
      0.05139      8.87170      5.70721         0.000569     -0.000447     -0.002024
      1.52850      2.10403      1.83630        -0.000609      0.000096      0.000029
      0.03879     -1.23993      7.60589        -0.000971      0.000603      0.000453
      0.05127     11.89416      2.81563         0.000089      0.000918      0.000414
      1.53825      9.65386      3.18316         0.000021     -0.000070     -0.000907
      1.53247      1.14241      7.21740         0.003973     -0.000080      0.000300
      0.04251     -2.61760     12.77418        -0.001113      0.001737     -0.000657
      0.05260     10.49902      8.01374         0.000219      0.000518      0.004251
      1.54029      8.11402      8.33149         0.000207     -0.000434      0.003990
      1.53139     -0.33795     12.44557        -0.000351      0.001467     -0.000636
      1.52823     -1.93783     10.17249        -0.000951      0.000261      0.000883
      0.05314      9.35272     13.18959         0.000517      0.000555      0.001927
      1.53966      7.15116     13.76158         0.000535      0.000859      0.001241
      0.04623      0.42208      9.85417        -0.001558     -0.001360     -0.001565
      1.52952     -3.19509     15.45241        -0.000866      0.001084     -0.001379
      1.54071      9.80232     10.56776         0.000412     -0.002109      0.002225
      0.05354      7.47818     11.07587         0.000959     -0.002349      0.003289
      0.04348     -0.95258     15.01128        -0.001555      0.002045     -0.001004
      0.05078     12.56744      6.66431        -0.001011     -0.000139     -0.000021
      1.53101      2.99723      5.70291        -0.000977     -0.003055      0.005956
      0.05586      6.90342      6.91581        -0.000260      0.001540     -0.002142
      1.53922     13.18055      4.06461        -0.000738     -0.000283     -0.001067
      0.04131      3.39163      2.93378         0.000734      0.000346      0.005796
      0.04963     13.69634      1.39504        -0.000023      0.000331     -0.000255
      1.53057      3.89870      0.21563         0.000698      0.001102      0.004854
      1.54096     10.69467     14.45244         0.000495      0.000387     -0.000120
      1.54375      6.24667      9.73883         0.000111      0.000824     -0.001792
      0.05442     11.23058     11.81117         0.000090     -0.000251      0.000163
      1.53939     11.88242      9.22850         0.000126      0.001945      0.001862
      0.04344      2.37493      8.56290         0.000822     -0.000762      0.002831
      0.04278      0.23371      6.11625         0.000580     -0.001817      0.000356
      1.53807     11.02785      1.68574        -0.000385      0.000722     -0.005183
      1.52940      0.73818      3.44108         0.000878      0.000435      0.001551
      1.53962      9.69729      6.84281        -0.000070     -0.004230     -0.003931
      0.04105      1.18740      0.75626         0.000794      0.001095      0.002289
      0.05127     10.43299      4.27887        -0.000746     -0.000808     -0.003449
      1.52992     -1.75629     13.90553         0.001026      0.001032      0.002354
      0.05321      9.03556      9.43028        -0.000451      0.001346     -0.003620
      0.04200     -1.11512     11.32295         0.000327     -0.000514      0.002142
      0.05238      8.00648     14.82812        -0.000451     -0.000006     -0.004454
      1.52971     -0.42286      8.73731         0.001733     -0.001765      0.003082
      1.54053      8.43238     12.15723        -0.000537      0.000193     -0.002874
      0.04948      8.32893      0.23195        -0.000306     -0.000336     -0.001984
      1.53426      5.80562      3.48823         0.000580     -0.001010     -0.000688
      0.04769      7.52658      4.25158        -0.000848     -0.005976     -0.005117
      0.04791      6.18336      1.56994        -0.000407      0.000230     -0.001834
      1.53578      7.95869      2.26246         0.000189     -0.000333     -0.004291
      1.53764      1.46317     13.15007        -0.000336      0.000048      0.001340
      1.53800      3.04765     15.32170        -0.000480     -0.000056     -0.000363
      0.05114      1.86192     11.21653         0.000208      0.002650      0.001435
      0.05101      3.36585     13.36585        -0.000228      0.002192     -0.000830
      1.53897      5.20613     13.94708        -0.000030     -0.000803     -0.000126
      1.53882      3.77270     11.48419         0.000035     -0.000178     -0.000858
      0.05248      5.64468     12.01665         0.000155     -0.001317      0.000162
 -----------------------------------------------------------------------------------
    total drift:                                0.004758     -0.028428      0.022484
```

The table follows the longest of each kind of bond that the unstrained crystal has, which are the contacts within 1.2 times an atom's nearest distance and under 1 Å longer than the sum of the covalent radii, or else under 1.1 times that sum, counting only a cation's distances to anions. Together, the steps are:

| strain (%) | stress (GPa) | energy (meV/atom) | volume (Å³/atom) | space group | cell's moment (μB) | largest atom's moment (μB) | longest Cu–O (Å) | longest Fe–O (Å) | longest Na–O (Å) |
| --- | --- | --- | --- | --- | --- | --- | --- | --- | --- |
| 0.00 | 0.000 | 0.00 | 11.708 | P1 | 19.82 | 4.02 | 2.098 | 2.178 | 2.490 |
| 3.99 | 5.031 | 7.43 | 11.902 | P1 | 19.76 | 4.03 | 2.061 | 2.266 | 2.474 |

In the relaxed steps the other five stresses stay within 0.008 GPa of the unstrained cell's. The first step's rise in stress over its strain is 126.1 GPa, where the elastic tensor, calculated separately, gives 147.7 for a very small one. The work of a step is the mean of stress times volume at its two ends, times its logarithmic strain, summed over the components. Up to step 1 that comes to 7.3 meV per atom, against a rise in energy of 7.4.

The stress was at its highest in the last relaxed step, and the next step did not finish, so that stress, 5.03 GPa at a strain of 4.0%, is only a lower bound on this path's strength.

### The shear on (0 0 1) along [−1 0 0]

In Cartesian axes the plane's normal is (0.00, 0.00, -1.00), and the side that it faces slides along (1.00, 0.00, 0.00). Each step adds a strain of 5.3% to the last cell.

Step 1:

```
point 1
DAV:  26    -0.549887823014E+03   -0.29198E-05   -0.83952E-06 31335   0.393E-02
   1 F= -.54988782E+03 E0= -.54988782E+03  d E =0.000000E+00  mag=    19.8102
  in kB     -15.38073   -15.69153   -15.02155    -0.85655    -0.32552    30.58807
  largest force 49.3 meV/Å
point 2
DAV:  14    -0.549891584429E+03    0.25390E-05   -0.37318E-06 24060   0.220E-02
   1 F= -.54989158E+03 E0= -.54989158E+03  d E =0.000000E+00  mag=    19.8117
  in kB     -15.32356   -15.65800   -15.49333    -0.05316     0.05564    32.10709
  largest force 31.3 meV/Å
point 3
DAV:  11    -0.549892875427E+03   -0.20767E-06   -0.21669E-05 40230   0.466E-02
   1 F= -.54989288E+03 E0= -.54989288E+03  d E =0.000000E+00  mag=    19.8070
  in kB     -14.87773   -15.19750   -15.44258     0.07269     0.15949    31.77197
  largest force 12.7 meV/Å
point 4
DAV:  12    -0.549893303935E+03    0.35013E-06   -0.28490E-06 20880   0.247E-02
   1 F= -.54989330E+03 E0= -.54989330E+03  d E =0.000000E+00  mag=    19.8070
  in kB     -15.25047   -15.53563   -15.63968     0.01445     0.12185    31.85126
  largest force 9.4 meV/Å
```

The last point's cell, positions and forces are:

```
  volume of cell :      702.86
      direct lattice vectors                 reciprocal lattice vectors
     3.001608793 -0.033346321 -0.000135897     0.333555720  0.035993769  0.025916940
    -1.655751567 15.365753010 -0.030325921     0.000724979  0.065190467  0.016495014
    -0.770207428 -3.853931957 15.265097963     0.000004410  0.000129829  0.065541915

 POSITION                                       TOTAL-FORCE (eV/Angst)
 -----------------------------------------------------------------------------------
      1.35202     -0.76012      4.89845         0.003723     -0.004062     -0.002971
      0.61128      8.70508     15.09239        -0.002434     -0.001431      0.003251
     -0.17844     10.33654      0.23426        -0.000837      0.003723      0.003880
     -0.09782      1.59941      4.52048         0.004333     -0.000627     -0.002858
     -0.02854     -0.19664      2.35322         0.003051     -0.000825     -0.003072
      1.13427     11.25370      4.99283        -0.001914     -0.005751      0.002364
     -0.41259      8.93283      5.17610        -0.003337     -0.006979      0.002159
      1.52293      2.06601      1.91043         0.003031      0.001700     -0.000719
     -0.28789     -1.42404      7.39613         0.002544     -0.005494      0.002146
     -0.24425     12.00559      2.43432        -0.001320     -0.005774      0.000886
      1.20247      9.72408      2.73052        -0.002050      0.000875      0.001399
      1.28424      0.95448      7.11352         0.001455     -0.001943     -0.000989
     -0.56279     -2.92341     12.40495         0.001476      0.002768      0.000760
     -0.50892     10.47206      7.47211        -0.003553     -0.003631      0.001262
      0.92175      8.05510      7.68079        -0.004880     -0.001513      0.004644
      0.98574     -0.63211     12.16522         0.000926      0.002213     -0.000359
      1.06648     -2.20224      9.88596         0.001164     -0.001087      0.003927
     -0.76720      9.20990     12.46323        -0.004337      0.003088      0.002692
      0.66363      6.96893     12.94566        -0.003276      0.003380      0.002826
     -0.39196      0.17988      9.65167         0.002109      0.000460     -0.000687
      0.81868     -3.56636     15.00821         0.002375      0.001914     -0.000394
      0.86139      9.69601      9.93201        -0.004333      0.000562      0.000694
     -0.70332      7.36421     10.32179        -0.004321      0.004751      0.004512
     -0.63474     -1.29055     14.64545         0.004089      0.003916     -0.000156
     -0.40572     12.59908      6.17768         0.000543      0.000096     -0.000206
      1.40061      2.87077      5.69789         0.002774     -0.004204     -0.000257
     -0.65542      6.88149      6.25450         0.005459      0.000114      0.002482
      1.22653     13.25940      3.66185         0.000961      0.002222     -0.000994
      0.01010      3.37058      2.99758        -0.000455     -0.001042      0.000933
     -0.14937     13.84484      1.07637        -0.000336      0.000834     -0.000617
      1.62438      3.90591      0.31754         0.005579      0.004598     -0.001096
      0.69769     10.52330     13.71219        -0.000144      0.000547      0.000270
      0.80723      6.09942      9.00908        -0.002725      0.000670      0.000634
     -0.68591     11.12865     11.15022         0.000525      0.003650     -0.000735
      0.94843     11.82166      8.66026        -0.000661      0.000492     -0.000989
     -0.16717      2.17934      8.41853         0.003820     -0.000192     -0.004009
     -0.18367      0.09797      5.99951         0.001231     -0.005299     -0.000648
      1.30506     11.13800      1.29430        -0.001051      0.000430      0.001529
      1.44488      0.66006      3.41688         0.003132     -0.003714      0.005836
      1.03584      9.69050      6.31310        -0.002817     -0.004400      0.002505
      0.05809      1.17731      0.82106         0.001730      0.000217      0.004360
     -0.32440     10.51748      3.81843        -0.001135     -0.002623      0.002051
      0.89324     -2.10157     13.54498         0.000148      0.001758      0.000184
     -0.61057      8.93271      8.81104        -0.004075      0.000722      0.002958
     -0.48400     -1.37710     11.04426         0.000446      0.000671     -0.003402
     -0.85070      7.83263     14.00780        -0.002657      0.002560      0.002644
      1.16500     -0.64918      8.53221         0.001051     -0.001971     -0.007435
      0.76288      8.29063     11.42036        -0.004261      0.006293      0.005598
     -0.79624      4.60779     15.11936        -0.000402     -0.000001     -0.001394
      1.44594      5.80545      3.33049         0.000022      0.000062     -0.007024
     -0.04028      7.62833      3.74504        -0.000068      0.000989     -0.003208
     -0.04810      6.22650      1.47779         0.000029      0.000189     -0.004799
      1.45572      8.03567      1.81732         0.000157     -0.002159     -0.001334
      0.78062      1.17575     12.82213        -0.000293      0.000797     -0.002452
      0.69743      2.73979     14.80781         0.000531      0.002283     -0.003245
     -0.71830      1.63212     10.93390         0.000349      0.001190     -0.003245
     -0.74582      3.13428     12.88662        -0.000177      0.002271     -0.004134
      0.75546      5.01272     13.15838        -0.000071      0.001076     -0.000803
      0.78552      3.56640     11.00049         0.000243      0.000445     -0.004116
     -0.70997      5.49162     11.26018        -0.001089      0.000197     -0.001036
 -----------------------------------------------------------------------------------
    total drift:                               -0.018612     -0.039206      0.047988
```

Step 2:

```
point 1
DAV:  26    -0.548790517623E+03    0.27532E-07   -0.14026E-05 36600   0.614E-02
   1 F= -.54879052E+03 E0= -.54879052E+03  d E =0.000000E+00  mag=    19.7751
  in kB     -13.18790   -15.15730   -13.03278    -0.54220    -0.99402    62.52871
  largest force 155.2 meV/Å
point 2
DAV:  16    -0.548804447763E+03    0.21851E-05   -0.68567E-06 28335   0.383E-02
   1 F= -.54880445E+03 E0= -.54880445E+03  d E =0.000000E+00  mag=    19.6789
  in kB     -15.47518   -16.06901   -15.95206    -0.17653    -0.17380    62.63291
  largest force 128.2 meV/Å
point 3
DAV:  14    -0.548816232117E+03   -0.11107E-05   -0.17098E-05 42720   0.437E-02
   1 F= -.54881623E+03 E0= -.54881623E+03  d E =0.000000E+00  mag=    19.5269
  in kB     -15.53379   -15.72541   -16.57544     0.22761     0.41718    61.83652
  largest force 125.3 meV/Å
point 4
DAV:  25    -0.548798385609E+03   -0.16676E-05   -0.44702E-06 29745   0.158E-02
   1 F= -.54879839E+03 E0= -.54879839E+03  d E =0.000000E+00  mag=    19.1764
  in kB     -15.35306   -13.73658   -16.65919     0.70135     1.63491    58.81499
  largest force 221.3 meV/Å
point 5
DAV:  31    -0.548816237136E+03   -0.67642E-06   -0.40166E-06 25110   0.187E-02
   1 F= -.54881624E+03 E0= -.54881624E+03  d E =0.000000E+00  mag=    19.5266
  in kB     -15.59709   -15.77866   -16.62475     0.24019     0.40334    61.84924
  largest force 128.9 meV/Å
point 6
DAV:  15    -0.548826096665E+03    0.19171E-05   -0.16629E-05 43800   0.293E-02
   1 F= -.54882610E+03 E0= -.54882610E+03  d E =0.000000E+00  mag=    19.4732
  in kB     -14.95916   -15.56209   -15.44597     0.06485     0.00376    61.43819
  largest force 117.3 meV/Å
point 7
DAV:  23    -0.548829000912E+03   -0.28630E-05   -0.54096E-06 28410   0.168E-02
   1 F= -.54882900E+03 E0= -.54882900E+03  d E =0.000000E+00  mag=    19.3400
  in kB     -13.81294   -14.85328   -13.75998    -0.26062    -0.52761    60.53005
  largest force 128.1 meV/Å
point 8
DAV:  12    -0.548834772545E+03    0.18913E-05   -0.28763E-05 51840   0.577E-02
   1 F= -.54883477E+03 E0= -.54883477E+03  d E =0.000000E+00  mag=    19.3790
  in kB     -15.14134   -15.53560   -15.38769    -0.01365     0.00489    60.66250
  largest force 34.3 meV/Å
point 9
DAV:  12    -0.548834332874E+03   -0.11228E-05   -0.35786E-06 22740   0.233E-02
   1 F= -.54883433E+03 E0= -.54883433E+03  d E =0.000000E+00  mag=    19.3811
  in kB     -15.31766   -15.69080   -15.69709     0.09189     0.07187    60.52595
  largest force 17.7 meV/Å
point 10
DAV:  12    -0.548834896499E+03    0.18210E-05   -0.27797E-06 21630   0.206E-02
   1 F= -.54883490E+03 E0= -.54883490E+03  d E =0.000000E+00  mag=    19.3821
  in kB     -15.20385   -15.60824   -15.58119     0.09907     0.06843    60.67133
  largest force 10.8 meV/Å
```

The last point's cell, positions and forces are:

```
  volume of cell :      705.29
      direct lattice vectors                 reciprocal lattice vectors
     2.998075596 -0.062825057  0.000093407     0.334372481  0.039443572  0.043562239
    -1.805423686 15.377384276 -0.065537801     0.001367052  0.065261797  0.016595445
    -1.543427404 -3.871681503 15.352576204     0.000003801  0.000278353  0.065206226

 POSITION                                       TOTAL-FORCE (eV/Angst)
 -----------------------------------------------------------------------------------
      1.15706     -0.77796      4.93076         0.001966     -0.000097      0.004755
     -0.32734      8.66005     15.14922        -0.002257     -0.001184     -0.003485
     -0.39086     10.31733      0.18381        -0.002797     -0.001893     -0.003153
     -0.24141      1.59773      4.56665         0.000422     -0.000949      0.005267
     -0.10320     -0.19323      2.37689         0.002163     -0.002654      0.002987
      0.74568     11.24514      4.95014        -0.002719      0.002243     -0.004472
     -0.82589      8.93853      5.11956        -0.004010      0.002408     -0.003743
      1.49435      2.05563      1.94421         0.003800     -0.002082      0.003354
     -0.62259     -1.43783      7.44978         0.001394      0.002683      0.003592
     -0.52254     11.99258      2.39659        -0.002851      0.000027     -0.003777
      0.87209      9.69202      2.68894        -0.002111     -0.001471     -0.003507
      1.01603      0.91910      7.17241         0.005642     -0.001247      0.004260
     -1.18004     -2.93841     12.49488         0.001824     -0.002272      0.002500
     -1.03591     10.51967      7.42757        -0.000123      0.005579     -0.007345
      0.36285      8.04209      7.63887         0.000112      0.009159     -0.005736
      0.41438     -0.66161     12.26183         0.001758     -0.000616      0.004121
      0.58166     -2.23563      9.96035         0.002495      0.001967      0.001285
     -1.59505      9.18013     12.51973        -0.003162     -0.000860     -0.003335
     -0.22206      6.92290     12.99309        -0.003056     -0.000413     -0.005367
     -0.84340      0.16157      9.75058         0.002324      0.000409      0.003152
      0.08168     -3.59604     15.11217         0.003456     -0.003931      0.001001
      0.14995      9.64733      9.98365        -0.005522      0.004677     -0.000404
     -1.48518      7.28698     10.40574        -0.004612      0.002841     -0.007447
     -1.32201     -1.30984     14.75105         0.005515     -0.002706      0.004054
     -0.84202     12.57967      6.17300         0.000288     -0.001045     -0.001012
      1.25298      2.81777      5.77859        -0.002731      0.003407      0.001339
     -1.21412      6.94632      6.20875         0.002992     -0.003246     -0.001248
      0.91720     13.23465      3.63880         0.000195     -0.000979     -0.000878
     -0.02959      3.37226      3.04993         0.002257      0.000175      0.000717
     -0.33477     13.83222      1.04492        -0.000050     -0.001445     -0.000481
      1.70203      3.88620      0.33892         0.004435     -0.001132      0.002684
     -0.16204     10.47871     13.76512         0.000780     -0.001779      0.001250
      0.04339      6.14297      9.01416        -0.002308      0.003986     -0.004256
     -1.42105     11.08670     11.19180        -0.004140     -0.004582      0.005555
      0.37209     11.76684      8.69152        -0.000469     -0.001645      0.001223
     -0.42089      2.10412      8.51879         0.006832      0.001825      0.002289
     -0.41091      0.08298      6.04588         0.003756      0.001039     -0.002909
      1.07222     11.10832      1.25178         0.001853      0.000099     -0.004245
      1.34542      0.64262      3.44903         0.003162     -0.001271     -0.000740
      0.51625      9.69227      6.33504         0.000412      0.000642     -0.005346
      0.07103      1.17704      0.84340         0.002644     -0.001740      0.002056
     -0.68787     10.51931      3.80247         0.000435      0.001821     -0.005164
      0.22918     -2.13336     13.64498        -0.000374     -0.000877      0.005512
     -1.23642      8.93241      8.79793        -0.004144      0.000104      0.002965
     -1.02207     -1.39930     11.12986        -0.003274      0.002210      0.005584
     -1.74357      7.80659     14.03803        -0.000722     -0.001634     -0.000238
      0.79603     -0.70652      8.58976         0.002055     -0.001819      0.002145
     -0.02394      8.25437     11.42986        -0.001192      0.000704      0.001001
     -1.64299      4.58039     15.17786        -0.002654     -0.000118     -0.000589
      1.34649      5.83671      3.28024        -0.000862     -0.000787      0.003730
     -0.13367      7.67235      3.75263        -0.001311      0.001300     -0.001677
     -0.13902      6.25208      1.43917        -0.001349     -0.001334      0.002291
      1.36694      8.04063      1.79446        -0.001569     -0.000350     -0.001750
      0.01646      1.13393     12.87846         0.001033      0.001303      0.002663
     -0.15447      2.69487     14.85990        -0.002327     -0.002288      0.001434
     -1.46670      1.60472     10.96213         0.001332      0.001988      0.001600
     -1.54139      3.11726     12.93647        -0.000703     -0.000227      0.001341
     -0.04538      4.98357     13.21453        -0.001632      0.000219     -0.001868
      0.01059      3.52903     11.06985        -0.000968     -0.000553      0.000790
     -1.48105      5.47541     11.30520        -0.001335     -0.001587     -0.004317
 -----------------------------------------------------------------------------------
    total drift:                                0.016660      0.000932     -0.013463
```

The table follows the longest of each kind of bond that the unstrained crystal has, which are the contacts within 1.2 times an atom's nearest distance and under 1 Å longer than the sum of the covalent radii, or else under 1.1 times that sum, counting only a cation's distances to anions. Together, the steps are:

| strain (%) | stress (GPa) | energy (meV/atom) | volume (Å³/atom) | space group | cell's moment (μB) | largest atom's moment (μB) | longest Cu–O (Å) | longest Fe–O (Å) | longest Na–O (Å) |
| --- | --- | --- | --- | --- | --- | --- | --- | --- | --- |
| 0.00 | -0.005 | 0.00 | 11.708 | P1 | 19.82 | 4.02 | 2.098 | 2.178 | 2.490 |
| 5.33 | 3.185 | 6.17 | 11.714 | P1 | 19.81 | 4.01 | 2.095 | 2.180 | 2.492 |
| 10.66 | 6.067 | 23.81 | 11.755 | P1 | 19.38 | 3.99 | 2.023 | 2.314 | 2.492 |

In the relaxed steps the other five stresses stay within 0.008 GPa of the unstrained cell's. The first step's rise in stress over its strain is 59.9 GPa, where the elastic tensor, calculated separately, gives 59.5 for a very small one. The work of a step is the mean of stress times volume at its two ends, times its logarithmic strain, summed over the components. Up to step 2 that comes to 24.2 meV per atom, against a rise in energy of 23.8.

The stress was at its highest in the last relaxed step, and the next step did not finish, so that stress, 6.07 GPa at a strain of 10.7%, is only a lower bound on this path's strength.

### All the loads

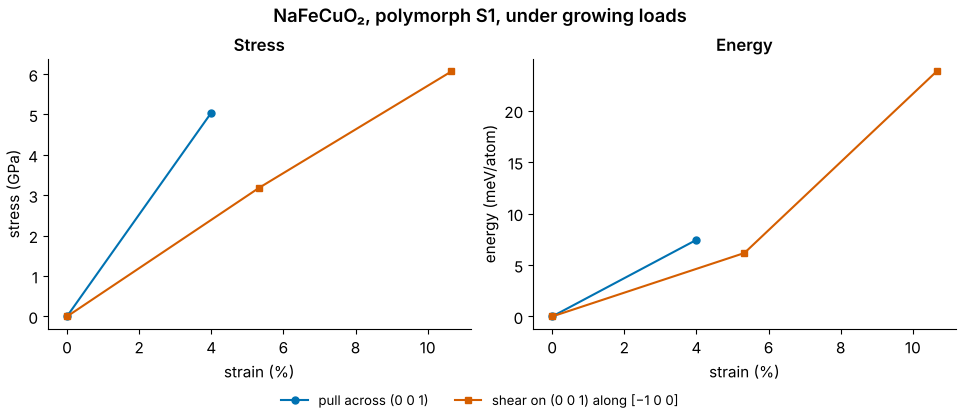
The stress (left) and the energy (right) of polymorph S1 along each load, with the other strains and the atoms relaxed at every step. A curve that ends without a peak gives only a lower bound on its strength.

These strengths are for a perfect crystal at 0 K, with its symmetry kept, and along these loads alone. The weakest direction may be another, and vibrations and flaws would lower them all. Their ranges come from the steps' size alone, and leave out the k-mesh and the functional's error.
